# The statistical mechanics of Ca2GaBr3O10

The nominal charges in Ca2GaBr3O10 are Ca +2, Ga +1, Br +5 and O -2. This works out the orderings within each of its polymorphs, which polymorph is lowest at each temperature, and whether it would split into other compounds. These energies come from a learned interatomic potential, not from DFT, and are for static structures at zero pressure. Heights are in meV per atom above the lowest state that the search found. A structure is given by its space group, its conventional cell in Å and degrees, and one atom of each site, with its Wyckoff position and fractional coordinates. Wave vectors and meshes refer to the primitive cell that was calculated, which isn't always the one printed. An atom's neighbours are those within 1.2 times the distance of its nearest, with each distance scaled by the two atoms' covalent radii, and any within the sum of those radii.

## Exchanges

The energy in eV to exchange two atoms and relax, from the cheapest to the dearest exchange tried:
In S1, in a cell of 64 atoms: Ca with Ga, 0.73 to 2.73; Ca with Br, 0.04 to 4.96; Ga with Br, 6.11 to 7.95.
In S2, in a cell of 64 atoms: Ca with Ga, 0.69 to 2.79; Ca with Br, 0.08 to 5.51; Ga with Br, 6.24 to 8.08.
In S3, in a cell of 64 atoms: Ca with Ga, 0.70 to 2.77; Ca with Br, 0.03 to 5.54; Ga with Br, 6.12 to 9.38.
In S4, in a cell of 64 atoms: Ca with Ga, 0.69 to 2.84; Ca with Br, 0.01 to 5.33; Ga with Br, 6.25 to 10.51.
In S5, in a cell of 64 atoms: Ca with Ga, 0.76 to 2.85; Ca with Br, 0.06 to 4.88; Ga with Br, 6.21 to 10.35.
In S6, in a cell of 64 atoms: Ca with Ga, 0.72 to 2.80; Ca with Br, 0.08 to 5.56; Ga with Br, 6.19 to 10.65.
In S7, in a cell of 64 atoms: Ca with Ga, 0.66 to 2.79; Ca with Br, 0.06 to 4.81; Ga with Br, 6.25 to 7.54.
In S8, in a cell of 64 atoms: Ca with Ga, 0.76 to 2.81; Ca with Br, 0.07 to 5.55; Ga with Br, 6.12 to 8.01.
In S9, in a cell of 64 atoms: Ca with Ga, 0.71 to 2.80; Ca with Br, 0.10 to 6.20; Ga with Br, 6.10 to 9.04.
In S11, in a cell of 64 atoms: Ca with Ga, 0.69 to 2.78; Ca with Br, 0.09 to 5.31; Ga with Br, 6.24 to 7.97.
In S12, in a cell of 64 atoms: Ca with Ga, 0.69 to 2.79; Ca with Br, 0.09 to 4.50; Ga with Br, 6.24 to 10.23.
In S13, in a cell of 64 atoms: Ca with Ga, 0.64 to 2.75; Ca with Br, 0.05 to 5.43; Ga with Br, 6.08 to 10.44.

## Competing phases

102 phases of these elements were relaxed in the same potential. They are known or predicted structures, some with an element swapped. The lowest mixture of them with the composition Ca2GaBr3O10, by shares of the atoms, with formation energies in eV per atom:
0.1875 of CaBr2 (R-3m), -2.3316
0.3125 of CaGaBrO2 (C2/m), -2.5129
0.5000 of O2 (C2/m), -0.0001
The mixture's formation energy is -1.2225 and that of the lowest state of Ca2GaBr3O10 is -1.1759 eV per atom, so the crystal lies 46.7 meV/atom above the mixture at 0 K, without zero-point energy. At 0 K in this potential, Ca2GaBr3O10 is unstable against decomposition into CaBr2, CaGaBrO2 and O2. A competing phase that the list lacks would raise that height.

Other phases, with the space group that each started in, its formation energy in eV per atom and its height in meV per atom above that mixture's plane, which isn't unique, as the mixture has fewer phases than elements:
CaO2 (C2/c) -2.219, 0
O2 (P41212) 0.001, +1
CaBr2O (Cm) -1.748, +1
CaBr2 (P-3m1) -2.330, +2
Ca3Ga4O9 (Cmm2) -2.679, +4
CaBr2 (Pnnm) -2.327, +5
CaBr2 (P42/mnm) -2.327, +5
CaO2 (C2/c) -2.214, +5
Ca4Br6O (P63mc) -2.506, +6
Ca5Ga6O14 (Cmc21) -2.702, +7
CaGa2O4 (Pna21) -2.579, +12
CaGa2O4 (P21/c) -2.575, +16
CaGa2O4 (Pnma) -2.571, +20
Ca2Ga2O5 (Ima2) -2.734, +20
CaBrO (C2/m) -2.250, +25
CaGa4O7 (C2/c) -2.439, +29
CaBr2O6 (Cc) -0.739, +38
CaBr2O6 (Fdd2) -0.735, +42
Ga2O3 (C2/m) -2.241, +55
CaBr2O6 (C2/c) -0.720, +57
Ca2Br2O (Ibam) -2.672, +58
Ca2Br3O2 (C2/m) -1.913, +61
CaO (Fm-3m) -3.267, +62
CaO2 (Cmcm) -2.151, +68
Ca4Ga6O13 (I-43m) -2.584, +70
Ga2O3 (Pna21) -2.224, +72
Ga2O3 (R-3c) -2.224, +72
CaO2 (I4/mmm) -2.136, +83
CaBrO2 (C2/m) -1.604, +102
CaBr4 (P-1) -1.355, +112
Ca3Br2O2 (C2/m) -2.789, +112
CaO (Cmcm) -3.207, +121
Br2 (Cmce) 0.000, +169
Br2O (P-1) 0.070, +183
Br2 (Fddd) 0.056, +224
GaBrO (Pca21) -1.689, +280
GaBrO (Pmmn) -1.610, +359
Br2 (Immm) 0.234, +403
CaGa2Br8 (P21/c) -1.359, +413
CaGa2Br8 (C2/m) -1.353, +418
GaBr3 (P21/c) -0.972, +589
GaBr3 (P-1) -0.964, +598
GaBr3 (C2/m) -0.902, +660
Ga3Br7 (Pna21) -0.926, +913
Br2 (Pm-3m) 0.758, +926
CaGaBr3 (Cmcm) -1.639, +942
GaO (Imm2) -1.835, +1035
GaBr2 (Pnna) -0.901, +1124
GaBr2 (R3c) -0.898, +1128
GaBr2 (C2/m) -0.890, +1136
Ga4Br7 (C2/c) -0.812, +1382
Ga4Br7 (R-3m) -0.803, +1391
Ga2Br3 (P21/c) -0.800, +1597
Ca5GaBr5 (C2/m) -1.640, +1984
GaBr (C2/m) -0.635, +2319
Ca3GaO (Pm-3m) -1.474, +3668
Ca2GaBr (P21/m) -1.095, +3710
Ca2Ga2Br (R-3m) -1.012, +3980
CaGa2 (P63/mmc) -0.526, +5518
CaGa2 (Imma) -0.508, +5537
Ca3Ga8 (Immm) -0.443, +5546
CaGa2 (P6/mmm) -0.493, +5552
CaGa4 (C2/m) -0.370, +5552
CaGa4 (I4/mmm) -0.368, +5554
Ca5Ga9 (Cmcm) -0.511, +5556
Ca3Ga5 (Cmcm) -0.512, +5571
Ca3Ga11 (Immm) -0.360, +5575
CaGa5 (I4/mmm) -0.300, +5592
CaGa6 (P4/mmm) -0.251, +5618
Ca2Ga3 (Fdd2) -0.456, +5650
Ca3Ga4 (Immm) -0.476, +5656
Ca5Ga6 (Cmmm) -0.473, +5684
CaGa (Cmcm) -0.467, +5731
CaGa (P-1) -0.467, +5731
Ca13Ga14 (C2/m) -0.447, +5734
Ga (Cmce) 0.000, +5738
Ga (I4/mmm) 0.017, +5756
Ga (Cmcm) 0.020, +5759
Ga (Cmcm) 0.021, +5760
CaGa (I41/a) -0.432, +5766
CaGa (I4/mmm) -0.428, +5770
Ca5Ga6 (P63/mcm) -0.385, +5771
Ca8Ga7 (P213) -0.438, +5790
Ca5Ga4 (C2/m) -0.395, +5854
Ca6Ga5 (Immm) -0.368, +5871
Ca3Ga2 (C2/c) -0.377, +5912
Ca11Ga7 (Fm-3m) -0.382, +5918
Ca5Ga3 (I4/mcm) -0.374, +5938
Ca2Ga (Pnma) -0.325, +6025
Ca2Ga (P-62m) -0.312, +6038
Ca28Ga11 (Imm2) -0.294, +6104
Ca5Ga2 (Ibam) -0.275, +6120
Ca8Ga3 (P-1) -0.281, +6126
Ca5Ga (P4/mmm) -0.139, +6365
Ca (Fm-3m) 0.000, +6657
Ca (P63/mmc) 0.002, +6659
Ca (Im-3m) 0.017, +6674

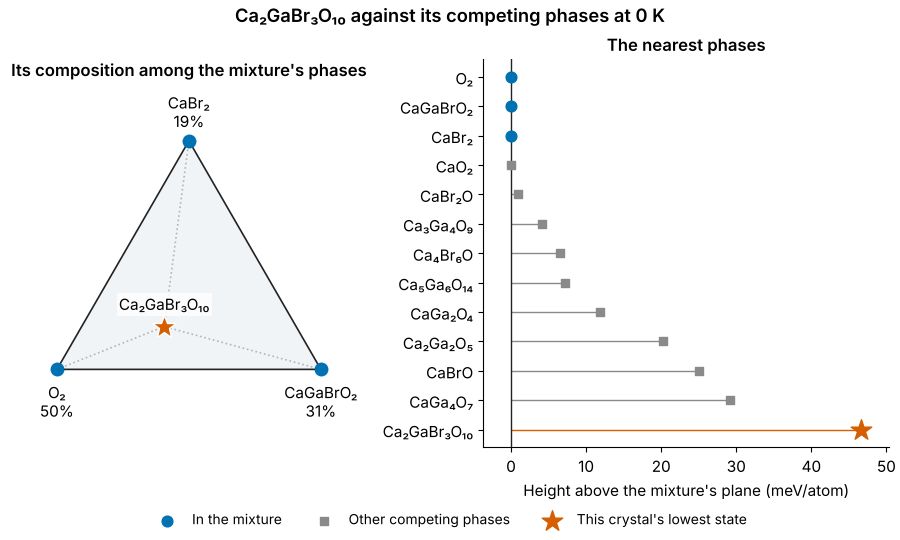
At 0 K the lowest state of Ca2GaBr3O10 lies 46.7 meV/atom above the lowest mixture of the competing phases that were tried, which by shares of the atoms is 50% O2, 31% CaGaBrO2 and 19% CaBr2. On the right, the lowest form of each nearby phase is set against a plane through the mixture's energies. With fewer phases than elements that plane isn't unique, so the other phases' heights depend on its choice.

## The polymorphs against temperature

A polymorph is one ordered structure, or one framework with all its orderings, and states of nearly the same structure count as one. Its free energy is its static energy, with the free energy of its own orderings if it has any, plus harmonic vibrations, which for a framework are interpolated between those of up to three orderings. The symmetry copies of a framework's lowest ordering don't count as entropy in it. Polymorphs don't mix: at each temperature the crystal takes the one of lowest free energy. The harmonic estimate flatters floppy frameworks, above all when hot, and knows nothing of melting. Orderings are worked out for only a few frameworks at most, so any other polymorph has no entropy of mixing, and its free energy is an upper bound.

The polymorphs in order of free energy at 300 K, with the space group (at a tolerance of its own, so it can differ from the other tables') and the volume in Å³/atom of the lowest state, and the energy in meV per atom above the products: static, and then the free energy at 100, 300, 600 and 900 K:
S36, P1, 21.56: +48.8; +51.7, +105.8, +179.8, +250.2 (soft modes, so its free energy is rough)
S15, P1, 21.15: +47.8; +51.1, +106.0, +181.1, +252.6
S35, P1, 21.38: +48.7; +51.9, +106.5, +181.2, +252.2 (soft modes, so its free energy is rough)
S46, P1, 21.52: +49.2; +52.2, +106.6, +180.9, +251.6 (soft modes, so its free energy is rough)
S14, P1, 21.14: +47.7; +51.3, +106.8, +182.9, +255.3
S53, P1, 21.65: +49.5; +52.5, +107.0, +181.5, +252.3 (soft modes, so its free energy is rough)
S39, P1, 21.37: +48.9; +52.2, +107.1, +182.3, +253.8
S42, P1, 21.50: +49.0; +52.3, +107.1, +182.2, +253.6
S59, P1, 21.77: +50.0; +53.0, +107.2, +181.3, +251.7 (soft modes, so its free energy is rough)
S12, P1, 21.16: +47.7; +51.4, +107.2, +183.7, +256.4
S7, P1, 20.86: +47.5; +51.3, +107.2, +184.0, +257.0
S48, P1, 21.63: +49.3; +52.6, +107.5, +182.7, +254.2
S57, P1, 21.65: +49.9; +53.1, +107.8, +182.7, +253.9 (soft modes, so its free energy is rough)
S3, P1, 20.72: +47.1; +51.3, +108.1, +186.0, +260.3
S6, P1, 20.62: +47.5; +51.6, +108.1, +185.6, +259.5
S4, P1, 20.59: +47.1; +51.4, +108.1, +186.0, +260.2
S62, P1, 22.13: +51.0; +53.9, +108.3, +182.6, +253.2 (soft modes, so its free energy is rough)
S13, P1, 20.74: +47.7; +51.9, +108.6, +186.5, +260.7
S5, P1, 20.54: +47.4; +52.0, +109.5, +188.5, +263.9
S1, P1, 20.48: +46.7; +51.7, +109.8, +189.8, +266.1
S2, P1, 20.46: +47.0; +51.9, +109.9, +189.7, +265.8
S69, P1, 21.22: +56.4; +57.8, +110.1, +181.1, +248.4 (soft modes, so its free energy is rough)
S66, P1, 20.83: +55.7; +57.5, +110.5, +182.7, +251.1 (soft modes, so its free energy is rough)
S8, P1, 21.00: +47.5; +52.5, +110.6, +190.7, +267.1
S64, P1, 20.67: +55.2; +57.8, +112.4, +186.8, +257.4 (soft modes, so its free energy is rough)
S267, Pc, 21.42: +76.9; +79.8, +134.9, +210.3, +281.9
S216, P1, 20.88: +74.4; +79.7, +138.2, +219.5, +297.1

Would Ca2GaBr3O10 split into other compounds? At each temperature in K, its lowest polymorph, that polymorph's free energy in meV per atom above the products', so that it splits where this is positive, and the reaction:
0 (static): S1, +46.7; Ca2GaBr3O10 → CaBr2 + CaGaBrO2 + 8 O (as solid O2)
100: S15, +51.1; Ca2GaBr3O10 → CaGaBrO2 + CaBr2 + 4 O2 (gas)
200: S15, +79.3; Ca2GaBr3O10 → CaGaBrO2 + CaBr2 + 4 O2 (gas)
300: S36, +105.8; Ca2GaBr3O10 → CaGaBrO2 + CaBr2 + 4 O2 (gas)
450: S36, +143.3; Ca2GaBr3O10 → CaGaBrO2 + CaBr2 + 4 O2 (gas)
600: S36, +179.8; 2 Ca2GaBr3O10 → CaGa2O4 + 3 CaBr2 + 8 O2 (gas)
750: S69, +215.2; 2 Ca2GaBr3O10 → CaGa2O4 + 3 CaBr2 + 8 O2 (gas)
900: S69, +248.4; 2 Ca2GaBr3O10 → CaGa2O4 + 3 CaBr2 + 8 O2 (gas)

In this potential, at 100, 200, 300 and 450 K Ca2GaBr3O10 is unstable, and would split into CaBr2, CaGaBrO2 and O2 gas; at 600, 750 and 900 K it is unstable, and would split into CaBr2, CaGa2O4 and O2 gas. The products are the lowest mixture of the competing phases at each temperature, as ordered harmonic solids or ideal gases at 1 bar. There are no liquids, so a temperature at which a gas appears is rough. They form no solid solutions, which flatters a hot crystal. Nothing here says how fast it would split. Among the products at 0 K, CaBr2 and CaGaBrO2 came from a known structure with an element swapped.

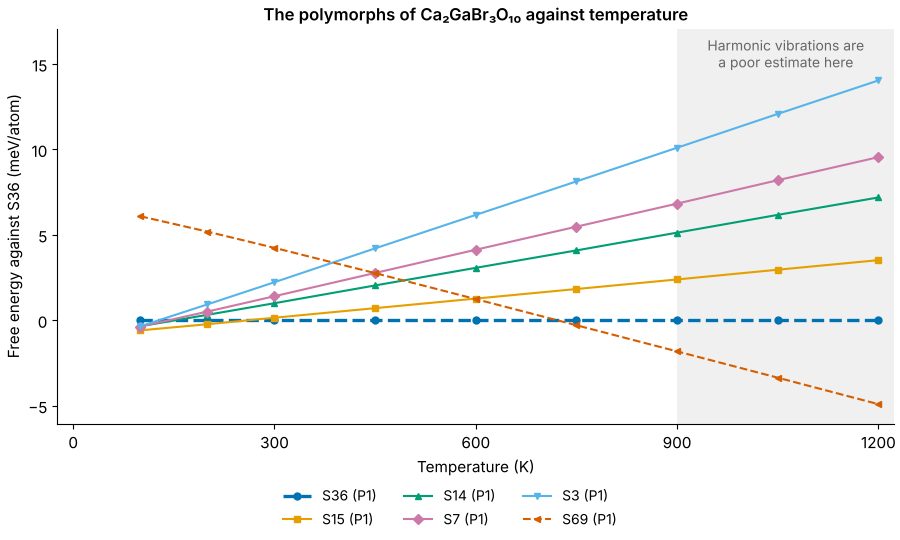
The free energies of the 6 polymorphs that come nearest to the lowest at some temperature up to 900 K, each with harmonic vibrations and any orderings of its own. The lowest is S15 from 100 to 200 K, S36 from 300 to 600 K and S69 from 750 to 900 K. The next is S15 at 300 K, 0.2 meV/atom higher, and S36 at 900 K, 1.8 meV/atom higher. Dashed lines are rough: S36 and S69 owe much to soft modes, where the harmonic estimate is poor.

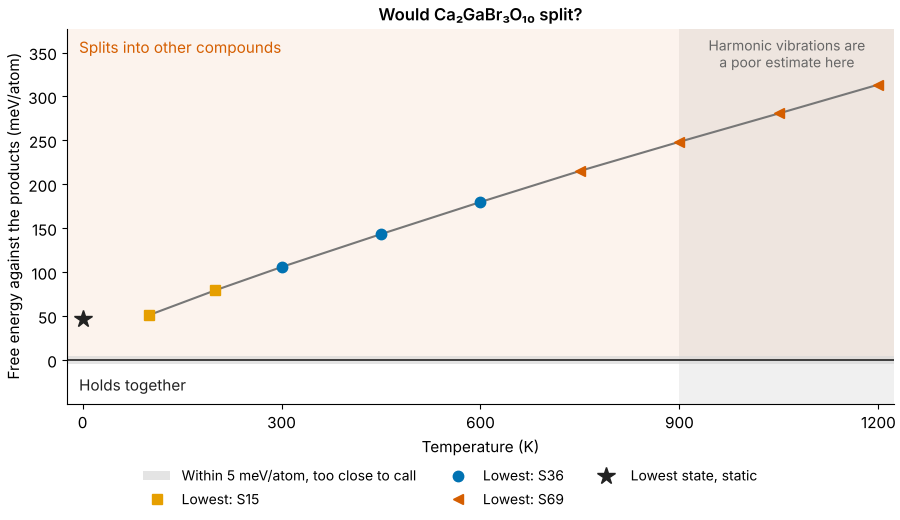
The free energy of the lowest polymorph against the lowest products at each temperature, in the learned potential with harmonic vibrations on both sides. It lies at +105.8 meV/atom at 300 K and +248.4 at 900 K. S36 and S69 owe much to soft modes, where the harmonic estimate is poor. The products are CaBr2, CaGaBrO2 and O2 gas at 300 K, and CaBr2, CaGa2O4 and O2 gas at 900 K. By 1200 K they are Ca3Ga4O9, CaBr2, Br2 gas and O2 gas. They form no solid solutions, and nothing is allowed to melt.
